# The search for the structures of K6Rb6Tl6Hg7Au7F32

The nominal charges in K6Rb6Tl6Hg7Au7F32 are K +1, Rb +1, Tl +1, Hg +1, Au +1 and F -1. A search relaxed 45184 starts, in cells of up to 64 atoms, and found 5833 distinct states, numbered from the lowest. These energies come from a learned interatomic potential, not from DFT, and are for static structures at zero pressure. They are in meV per atom above the lowest state. A structure is given by its space group, its conventional cell in Å and degrees, and one atom of each site, with its Wyckoff position and fractional coordinates. Wave vectors and meshes refer to the primitive cell that was calculated, which isn't always the one printed. An atom's neighbours are those within 1.2 times the distance of its nearest, with each distance scaled by the two atoms' covalent radii, and any within the sum of those radii.

## The course of the search

Of the states, 133 lie within 5 meV/atom of the lowest, 356 within 10, 1175 within 25, 2683 within 50 and 4142 within 100. After the first search, 3 more lineages each began from starts of their own, and then all were merged. Before the merger the first search ended at +37.1 meV/atom, and the others at +9.9, +33.6 and +21.2. No start reached the lowest state directly: it came from changing or reordering another, so a lower state may well exist. Within 50 meV/atom of it, starts reached 2669 states, 2031 of them only once and 91 twice. By the Chao1 estimate about 22407 more in that range were missed.

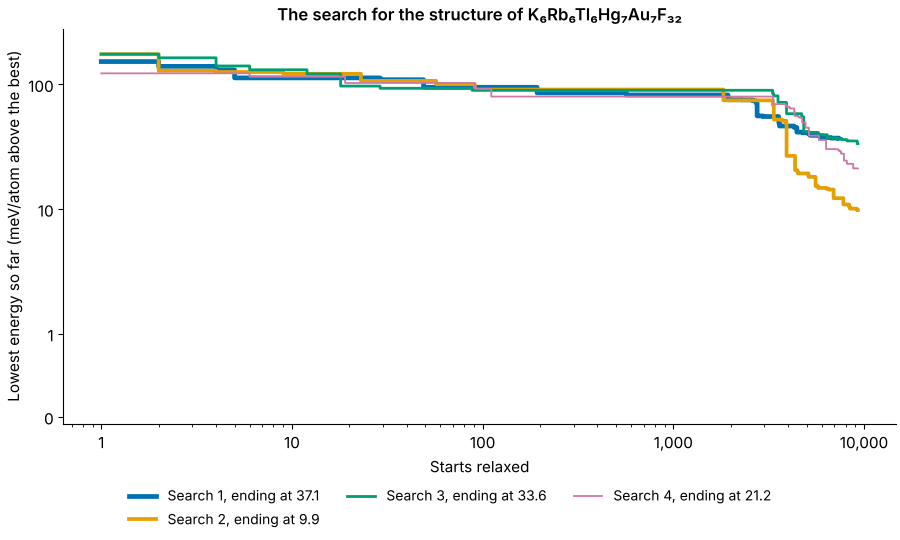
The lowest energy against the number of starts in 4 independent searches, which ended at 37.1, 9.9, 33.6 and 21.2 meV/atom above the lowest state. They were then merged, and 9,900 more starts, not shown, lowered it by 9.9 meV/atom. The energy axis is linear up to 1 meV/atom and logarithmic above.

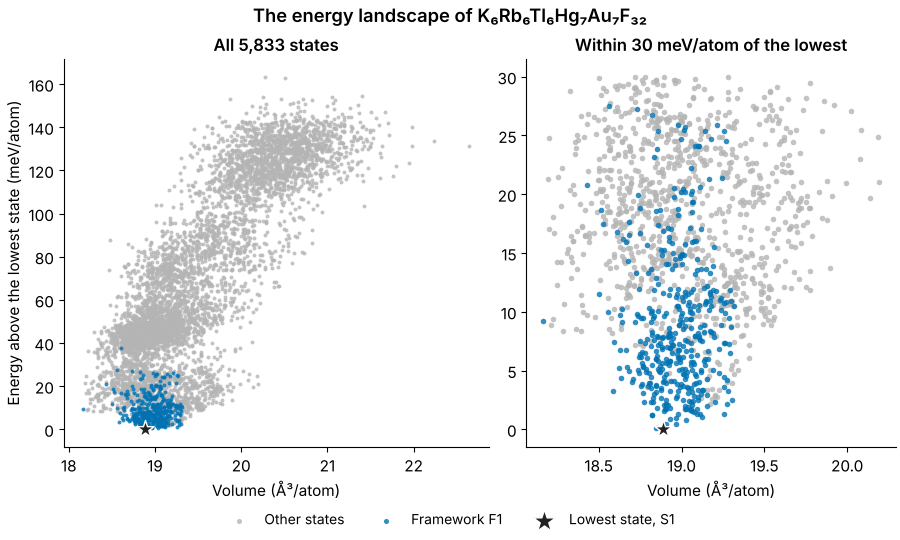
The energy and volume of the 5,833 states that the search relaxed fully, of which 1,361 lie within 30 meV/atom of the lowest. The lowest, S1, has space group P1 and 18.89 Å³/atom. Only the lower starts were followed to the end, so high states are under-counted. A framework's colour marks any state that loosely matches its geometry, in a cell of any size.

## The low-lying structures

S1, with 64 atoms in the cell that was calculated:
P1; a 6.889, b 11.195, c 16.818, α 71.0, β 80.5, γ 85.3
K 0.304 0.495 0.871
K 0.417 0.155 0.927
K 0.626 0.714 0.405
K 0.348 0.821 0.043
K 0.364 0.867 0.813
K 0.598 0.994 0.545
Rb 0.436 0.334 0.622
Rb 0.897 0.734 0.731
Rb 0.906 0.761 0.963
Rb 0.978 0.523 0.554
Rb 0.094 0.864 0.468
Rb 0.875 0.375 0.797
Tl 0.447 0.657 0.645
Tl 0.781 0.056 0.788
Tl 0.123 0.672 0.271
Tl 0.825 0.397 0.011
Tl 0.792 0.317 0.433
Tl 0.082 0.104 0.589
Hg 0.724 0.926 0.160
Hg 0.928 0.086 0.018
Hg 0.300 0.272 0.380
Hg 0.238 0.056 0.187
Hg 0.327 0.498 0.077
Hg 0.758 0.581 0.182
Hg 0.589 0.068 0.312
Au 0.007 0.149 0.296
Au 0.395 0.498 0.249
Au 0.691 0.324 0.268
Au 0.382 0.266 0.208
Au 0.029 0.416 0.282
Au 0.055 0.324 0.134
Au 0.770 0.167 0.149
F 0.485 0.240 0.482
F 0.293 0.653 0.958
F 0.006 0.913 0.795
F 0.538 0.185 0.769
F 0.423 0.024 0.079
F 0.926 0.546 0.895
F 0.767 0.207 0.568
F 0.660 0.778 0.108
F 0.027 0.696 0.395
F 0.643 0.566 0.043
F 0.467 0.902 0.277
F 0.346 0.640 0.536
F 0.938 0.112 0.440
F 0.092 0.331 0.485
F 0.989 0.198 0.711
F 0.800 0.132 0.891
F 0.052 0.656 0.117
F 0.352 0.054 0.428
F 0.135 0.984 0.950
F 0.597 0.369 0.946
F 0.725 0.748 0.583
F 0.276 0.829 0.623
F 0.079 0.279 0.938
F 0.194 0.539 0.714
F 0.133 0.869 0.189
F 0.603 0.924 0.894
F 0.807 0.730 0.257
F 0.498 0.678 0.761
F 0.634 0.491 0.675
F 0.686 0.475 0.478
F 0.685 0.967 0.705
F 0.733 0.927 0.405
K has 5 to 8 F at 2.50–2.97 Å; Rb has 5 to 8 F at 2.66–3.07 Å; Tl has 3 to 6 F at 2.12–2.83 Å (uncounted ones from 2.79); Hg has 3 or 4 F at 2.13–2.64 Å; Au has 0 or 1 F at 2.29 Å; Tl–Au contacts of 2.66 Å.
Volume 18.89 Å³/atom. Energy 0.0 meV/atom.
By those neighbours, the K polyhedra share corners, edges and faces with one another and form chains; the Rb polyhedra share corners, edges and faces with one another and form isolated groups; the Tl polyhedra share corners and faces with one another and form isolated groups; the Hg polyhedra share corners and edges with one another and form isolated groups and chains; no two Au share an anion. All the bonds between cations and anions together form isolated groups and a three-dimensional network.

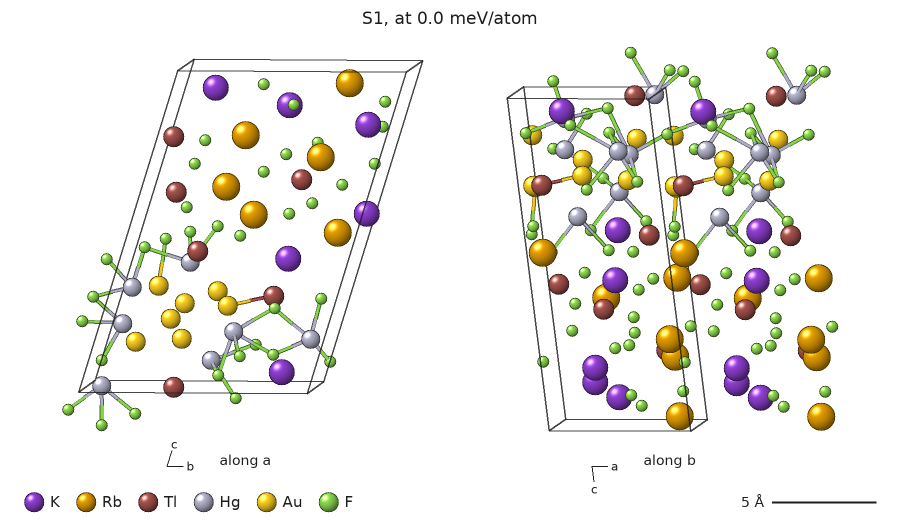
S1, at 0.0 meV/atom, seen along a (left) and along b (right), with its conventional cell outlined. The bonds of Rb, K and Tl are left out.

S2, with 64 atoms in the cell that was calculated:
P1; a 6.901, b 11.195, c 16.781, α 70.9, β 80.1, γ 85.0
K 0.305 0.493 0.870
K 0.416 0.154 0.926
K 0.624 0.713 0.406
K 0.346 0.820 0.043
K 0.367 0.864 0.813
K 0.609 0.992 0.544
Rb 0.895 0.733 0.732
Rb 0.907 0.761 0.961
Rb 0.988 0.513 0.554
Rb 0.106 0.090 0.590
Rb 0.092 0.863 0.462
Rb 0.878 0.374 0.795
Tl 0.455 0.330 0.624
Tl 0.446 0.660 0.643
Tl 0.786 0.057 0.787
Tl 0.115 0.670 0.270
Tl 0.826 0.397 0.011
Tl 0.788 0.315 0.435
Hg 0.719 0.927 0.160
Hg 0.928 0.085 0.018
Hg 0.304 0.273 0.380
Hg 0.233 0.056 0.188
Hg 0.328 0.496 0.075
Hg 0.753 0.581 0.180
Hg 0.583 0.068 0.313
Au 0.005 0.152 0.298
Au 0.391 0.499 0.247
Au 0.687 0.324 0.270
Au 0.381 0.266 0.208
Au 0.025 0.417 0.281
Au 0.054 0.324 0.134
Au 0.770 0.167 0.150
F 0.479 0.232 0.486
F 0.293 0.653 0.957
F 0.013 0.913 0.790
F 0.549 0.194 0.766
F 0.418 0.024 0.079
F 0.927 0.546 0.895
F 0.756 0.221 0.572
F 0.659 0.780 0.107
F 0.021 0.691 0.395
F 0.642 0.567 0.041
F 0.461 0.903 0.278
F 0.339 0.656 0.534
F 0.930 0.109 0.444
F 0.086 0.334 0.477
F 0.997 0.193 0.716
F 0.797 0.131 0.893
F 0.047 0.655 0.115
F 0.345 0.052 0.432
F 0.135 0.983 0.950
F 0.598 0.369 0.946
F 0.726 0.748 0.583
F 0.283 0.840 0.626
F 0.078 0.278 0.937
F 0.190 0.551 0.714
F 0.130 0.868 0.191
F 0.605 0.926 0.891
F 0.801 0.731 0.257
F 0.503 0.676 0.761
F 0.631 0.490 0.671
F 0.677 0.474 0.480
F 0.689 0.970 0.703
F 0.731 0.927 0.403
K has 5 to 8 F at 2.50–3.04 Å; Rb has 6 to 8 F at 2.64–3.17 Å (uncounted ones from 3.17); Tl has 3 to 6 F at 2.11–2.84 Å (uncounted ones from 2.78); Hg has 2 to 4 F at 2.13–2.63 Å (uncounted ones from 2.67); Au has 0 or 1 F at 2.31 Å; Tl–Au contacts of 2.65 Å.
Volume 18.85 Å³/atom. Energy +0.1 meV/atom.
By those neighbours, the K polyhedra share corners, edges and faces with one another and form chains; the Rb polyhedra share corners, edges and faces with one another and form chains; the Tl polyhedra share corners and faces with one another and form isolated groups; the Hg polyhedra share corners and edges with one another and form isolated groups; no two Au share an anion. All the bonds between cations and anions together form isolated groups and a three-dimensional network.

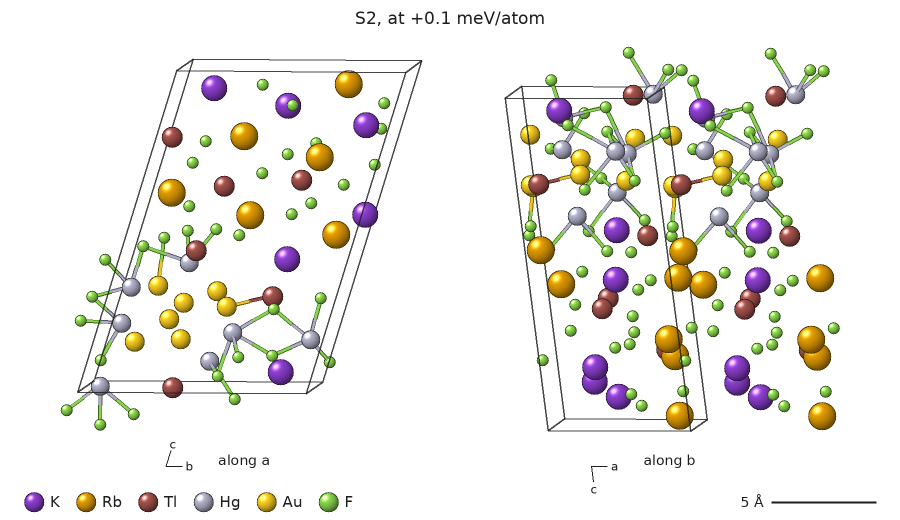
S2, at +0.1 meV/atom, seen along a (left) and along b (right), with its conventional cell outlined. The bonds of Rb, K and Tl are left out.

S3, with 64 atoms in the cell that was calculated:
P1; a 6.896, b 11.208, c 16.840, α 71.1, β 80.6, γ 85.1
K 0.320 0.510 0.864
K 0.492 0.346 0.616
K 0.429 0.169 0.920
K 0.646 0.728 0.400
K 0.361 0.837 0.038
K 0.378 0.878 0.810
Rb 0.913 0.748 0.725
Rb 0.919 0.775 0.957
Rb 0.002 0.538 0.549
Rb 0.113 0.881 0.460
Rb 0.891 0.390 0.791
Rb 0.612 0.008 0.543
Tl 0.462 0.668 0.638
Tl 0.793 0.070 0.784
Tl 0.139 0.689 0.265
Tl 0.841 0.413 0.005
Tl 0.803 0.335 0.426
Tl 0.102 0.126 0.583
Hg 0.739 0.943 0.154
Hg 0.942 0.101 0.012
Hg 0.317 0.291 0.374
Hg 0.254 0.073 0.179
Hg 0.342 0.513 0.070
Hg 0.772 0.597 0.175
Hg 0.605 0.085 0.305
Au 0.025 0.167 0.289
Au 0.409 0.515 0.242
Au 0.706 0.340 0.263
Au 0.398 0.283 0.202
Au 0.044 0.433 0.275
Au 0.070 0.340 0.128
Au 0.786 0.184 0.143
F 0.705 0.489 0.476
F 0.307 0.668 0.952
F 0.021 0.927 0.790
F 0.548 0.199 0.762
F 0.147 0.886 0.184
F 0.941 0.561 0.889
F 0.492 0.267 0.478
F 0.674 0.794 0.102
F 0.045 0.711 0.389
F 0.657 0.582 0.036
F 0.482 0.919 0.270
F 0.363 0.656 0.528
F 0.958 0.131 0.431
F 0.784 0.221 0.561
F 0.994 0.213 0.706
F 0.811 0.149 0.885
F 0.065 0.671 0.110
F 0.367 0.074 0.419
F 0.147 0.998 0.945
F 0.612 0.385 0.940
F 0.742 0.753 0.576
F 0.283 0.838 0.618
F 0.092 0.293 0.932
F 0.208 0.552 0.707
F 0.822 0.747 0.251
F 0.615 0.940 0.890
F 0.437 0.041 0.072
F 0.513 0.692 0.754
F 0.646 0.500 0.670
F 0.100 0.348 0.476
F 0.697 0.977 0.704
F 0.754 0.943 0.395
K has 5 to 7 F at 2.50–2.96 Å; Rb has 7 or 8 F at 2.66–3.27 Å; Tl has 3 to 6 F at 2.13–2.56 Å; Hg has 3 or 4 F at 2.13–2.65 Å; Au has 0 or 1 F at 2.26 Å; Tl–Au contacts of 2.66 Å.
Volume 18.97 Å³/atom. Energy +0.4 meV/atom.
By those neighbours, the K polyhedra share corners, edges and faces with one another and form chains; the Rb polyhedra share corners, edges and faces with one another and form chains; the Tl polyhedra share corners and edges with one another and form isolated groups; the Hg polyhedra share corners and edges with one another and form isolated groups and chains; no two Au share an anion. All the bonds between cations and anions together form isolated groups and a three-dimensional network.

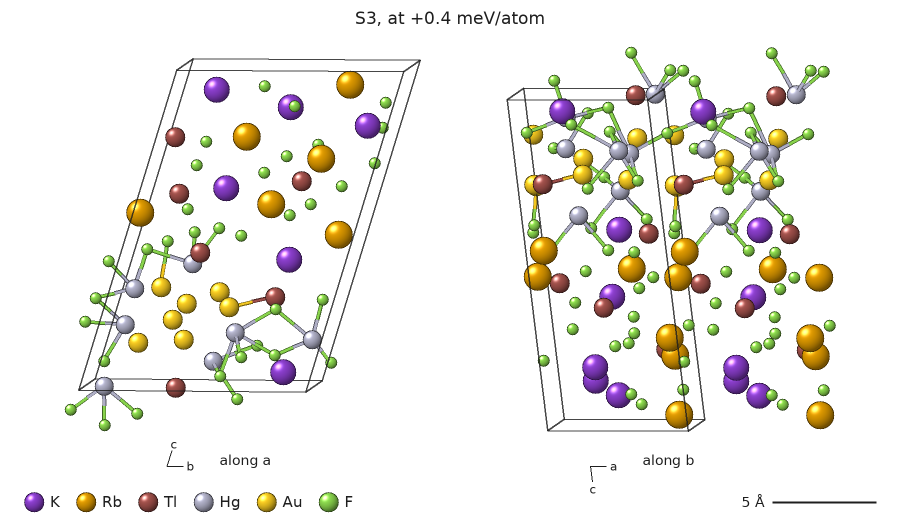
S3, at +0.4 meV/atom, seen along a (left) and along b (right), with its conventional cell outlined. The bonds of Rb, K and Tl are left out.

S4, with 64 atoms in the cell that was calculated:
P1; a 6.959, b 11.158, c 16.638, α 71.8, β 81.1, γ 83.7
K 0.414 0.149 0.931
K 0.644 0.725 0.411
K 0.143 0.877 0.443
K 0.344 0.812 0.047
K 0.317 0.890 0.818
K 0.653 0.004 0.539
Rb 0.304 0.491 0.860
Rb 0.452 0.347 0.614
Rb 0.832 0.725 0.730
Rb 0.893 0.753 0.963
Rb 0.974 0.541 0.557
Rb 0.861 0.361 0.796
Tl 0.391 0.668 0.638
Tl 0.760 0.050 0.788
Tl 0.122 0.670 0.274
Tl 0.828 0.394 0.012
Tl 0.828 0.319 0.436
Tl 0.122 0.097 0.592
Hg 0.727 0.927 0.161
Hg 0.928 0.080 0.018
Hg 0.319 0.273 0.383
Hg 0.242 0.054 0.188
Hg 0.329 0.492 0.076
Hg 0.757 0.581 0.185
Hg 0.607 0.073 0.313
Au 0.023 0.154 0.298
Au 0.401 0.498 0.251
Au 0.706 0.328 0.264
Au 0.391 0.265 0.209
Au 0.041 0.416 0.284
Au 0.063 0.322 0.134
Au 0.787 0.165 0.151
F 0.527 0.245 0.476
F 0.284 0.649 0.961
F 0.968 0.893 0.794
F 0.542 0.202 0.769
F 0.423 0.016 0.081
F 0.905 0.539 0.893
F 0.802 0.208 0.570
F 0.658 0.777 0.111
F 0.034 0.702 0.397
F 0.637 0.563 0.045
F 0.473 0.909 0.282
F 0.344 0.636 0.524
F 0.982 0.109 0.443
F 0.124 0.332 0.493
F 0.991 0.170 0.723
F 0.790 0.120 0.895
F 0.044 0.654 0.120
F 0.386 0.050 0.432
F 0.134 0.976 0.949
F 0.598 0.358 0.951
F 0.654 0.758 0.573
F 0.160 0.813 0.608
F 0.070 0.269 0.937
F 0.162 0.534 0.701
F 0.139 0.866 0.194
F 0.584 0.925 0.894
F 0.808 0.734 0.260
F 0.419 0.714 0.749
F 0.600 0.511 0.686
F 0.708 0.479 0.479
F 0.635 0.974 0.705
F 0.786 0.938 0.397
K has 6 or 7 F at 2.49–2.99 Å; Rb has 7 or 8 F at 2.68–3.25 Å (uncounted ones from 3.32); Tl has 3 to 6 F at 2.12–2.75 Å (uncounted ones from 2.76); Hg has 2 to 4 F at 2.14–2.60 Å (uncounted ones from 2.67); Au has 0 or 1 F at 2.29 Å; Tl–Au contacts of 2.65 Å.
Volume 18.91 Å³/atom. Energy +0.5 meV/atom.
By those neighbours, the K polyhedra share corners, edges and faces with one another and form chains; the Rb polyhedra share corners, edges and faces with one another and form chains; the Tl polyhedra share corners and faces with one another and form isolated groups; the Hg polyhedra share corners and edges with one another and form isolated groups; no two Au share an anion. All the bonds between cations and anions together form isolated groups and a three-dimensional network.

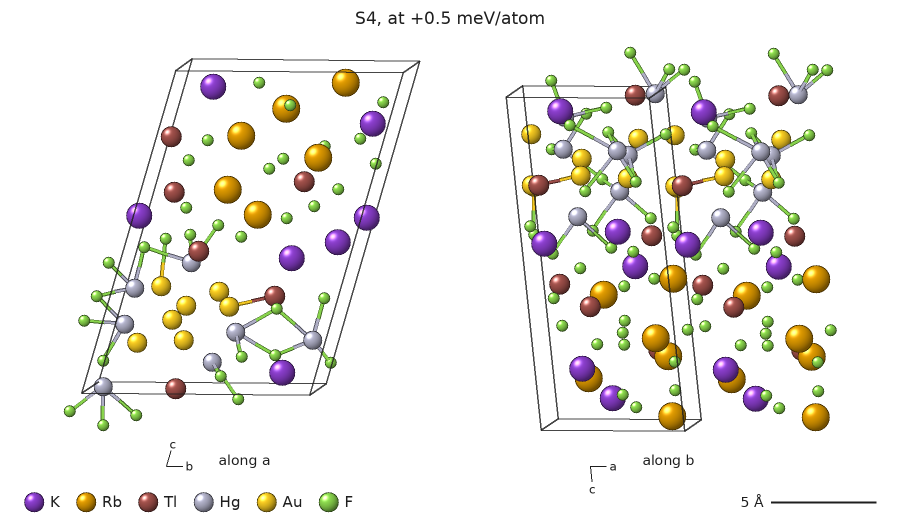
S4, at +0.5 meV/atom, seen along a (left) and along b (right), with its conventional cell outlined. The bonds of Rb, K and Tl are left out.

S5, with 64 atoms in the cell that was calculated:
P1; a 7.033, b 11.050, c 16.706, α 72.3, β 80.8, γ 83.2
K 0.425 0.163 0.936
K 0.654 0.722 0.412
K 0.167 0.880 0.452
K 0.355 0.824 0.046
K 0.336 0.906 0.817
K 0.648 0.991 0.545
Rb 0.327 0.503 0.860
Rb 0.537 0.328 0.620
Rb 0.868 0.741 0.730
Rb 0.915 0.770 0.962
Rb 0.002 0.545 0.554
Rb 0.891 0.380 0.799
Tl 0.422 0.670 0.641
Tl 0.752 0.061 0.790
Tl 0.118 0.687 0.271
Tl 0.849 0.413 0.013
Tl 0.854 0.309 0.427
Tl 0.158 0.120 0.597
Hg 0.723 0.949 0.154
Hg 0.939 0.095 0.019
Hg 0.348 0.304 0.380
Hg 0.238 0.068 0.193
Hg 0.352 0.500 0.073
Hg 0.769 0.598 0.182
Hg 0.600 0.084 0.317
Au 0.038 0.179 0.304
Au 0.416 0.521 0.247
Au 0.717 0.344 0.261
Au 0.401 0.280 0.209
Au 0.060 0.438 0.276
Au 0.079 0.335 0.133
Au 0.792 0.182 0.154
F 0.542 0.238 0.478
F 0.298 0.660 0.961
F 0.989 0.922 0.791
F 0.481 0.173 0.780
F 0.139 0.881 0.193
F 0.930 0.555 0.894
F 0.851 0.170 0.550
F 0.669 0.794 0.106
F 0.039 0.720 0.395
F 0.650 0.581 0.042
F 0.480 0.923 0.265
F 0.369 0.633 0.530
F 0.871 0.018 0.392
F 0.129 0.348 0.487
F 0.895 0.218 0.703
F 0.797 0.140 0.890
F 0.053 0.671 0.119
F 0.193 0.122 0.441
F 0.144 0.990 0.950
F 0.620 0.376 0.952
F 0.699 0.743 0.578
F 0.216 0.832 0.612
F 0.083 0.280 0.940
F 0.175 0.554 0.703
F 0.813 0.752 0.259
F 0.602 0.928 0.898
F 0.417 0.031 0.084
F 0.457 0.722 0.750
F 0.605 0.503 0.696
F 0.740 0.468 0.474
F 0.654 0.977 0.705
F 0.509 0.940 0.428
K has 5 to 7 F at 2.45–3.07 Å (uncounted ones from 2.95); Rb has 6 to 8 F at 2.70–3.10 Å; Tl has 3 to 6 F at 2.12–2.72 Å (uncounted ones from 2.72); Hg has 2 to 4 F at 2.12–2.55 Å; Au has 0 to 3 F at 2.25–3.65 Å (uncounted ones from 3.46); Tl–Au contacts of 2.66 Å.
Volume 19.03 Å³/atom. Energy +0.8 meV/atom.
By those neighbours, the K polyhedra share corners and edges with one another and form chains; the Rb polyhedra share corners, edges and faces with one another and form chains; the Tl polyhedra share corners and edges with one another and form isolated groups; the Hg polyhedra share corners and edges with one another and form isolated groups; no two Au share an anion. All the bonds between cations and anions together form isolated groups and a three-dimensional network.

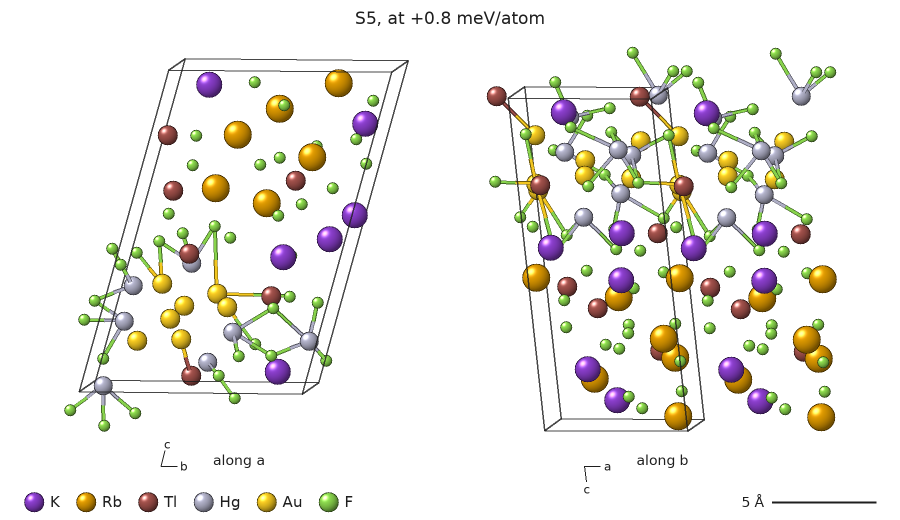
S5, at +0.8 meV/atom, seen along a (left) and along b (right), with its conventional cell outlined. The bonds of Rb, K and Tl are left out.

S6, with 64 atoms in the cell that was calculated:
P1; a 7.027, b 11.070, c 16.605, α 72.5, β 80.6, γ 83.1
K 0.410 0.146 0.934
K 0.637 0.718 0.414
K 0.159 0.868 0.446
K 0.339 0.811 0.048
K 0.319 0.882 0.823
K 0.660 0.980 0.547
Rb 0.307 0.486 0.859
Rb 0.462 0.336 0.613
Rb 0.840 0.722 0.733
Rb 0.895 0.758 0.964
Rb 0.972 0.535 0.558
Rb 0.860 0.362 0.800
Tl 0.395 0.659 0.639
Tl 0.752 0.049 0.789
Tl 0.101 0.675 0.272
Tl 0.832 0.400 0.014
Tl 0.844 0.297 0.434
Tl 0.158 0.090 0.598
Hg 0.707 0.937 0.157
Hg 0.924 0.082 0.021
Hg 0.336 0.294 0.383
Hg 0.222 0.059 0.193
Hg 0.337 0.488 0.072
Hg 0.752 0.586 0.184
Hg 0.582 0.075 0.321
Au 0.019 0.168 0.305
Au 0.398 0.509 0.248
Au 0.700 0.334 0.263
Au 0.385 0.269 0.210
Au 0.042 0.425 0.280
Au 0.062 0.326 0.134
Au 0.782 0.169 0.157
F 0.535 0.219 0.480
F 0.282 0.648 0.960
F 0.973 0.898 0.793
F 0.522 0.195 0.772
F 0.405 0.019 0.084
F 0.910 0.541 0.893
F 0.839 0.165 0.559
F 0.651 0.783 0.109
F 0.018 0.706 0.397
F 0.632 0.570 0.043
F 0.462 0.914 0.271
F 0.349 0.620 0.527
F 0.167 0.114 0.439
F 0.129 0.336 0.493
F 0.957 0.181 0.716
F 0.786 0.121 0.896
F 0.036 0.661 0.120
F 0.491 0.935 0.435
F 0.132 0.976 0.951
F 0.600 0.364 0.955
F 0.670 0.735 0.578
F 0.172 0.810 0.611
F 0.067 0.267 0.939
F 0.159 0.533 0.702
F 0.127 0.869 0.196
F 0.584 0.923 0.896
F 0.795 0.742 0.261
F 0.428 0.708 0.750
F 0.590 0.496 0.690
F 0.719 0.456 0.479
F 0.631 0.966 0.709
F 0.858 0.001 0.391
K has 6 or 7 F at 2.47–3.02 Å (uncounted ones from 3.02); Rb has 6 to 8 F at 2.70–3.23 Å (uncounted ones from 3.31); Tl has 3 to 6 F at 2.12–2.76 Å (uncounted ones from 2.69); Hg has 2 to 4 F at 2.12–2.55 Å; Au has 0 or 2 F at 2.27–2.48 Å; Tl–Au contacts of 2.66–2.67 Å.
Volume 18.93 Å³/atom. Energy +0.9 meV/atom.
By those neighbours, the K polyhedra share corners, edges and faces with one another and form chains; the Rb polyhedra share corners, edges and faces with one another and form chains; the Tl polyhedra share corners and edges with one another and form isolated groups; the Hg polyhedra share corners and edges with one another and form isolated groups; no two Au share an anion. All the bonds between cations and anions together form isolated groups and a three-dimensional network.

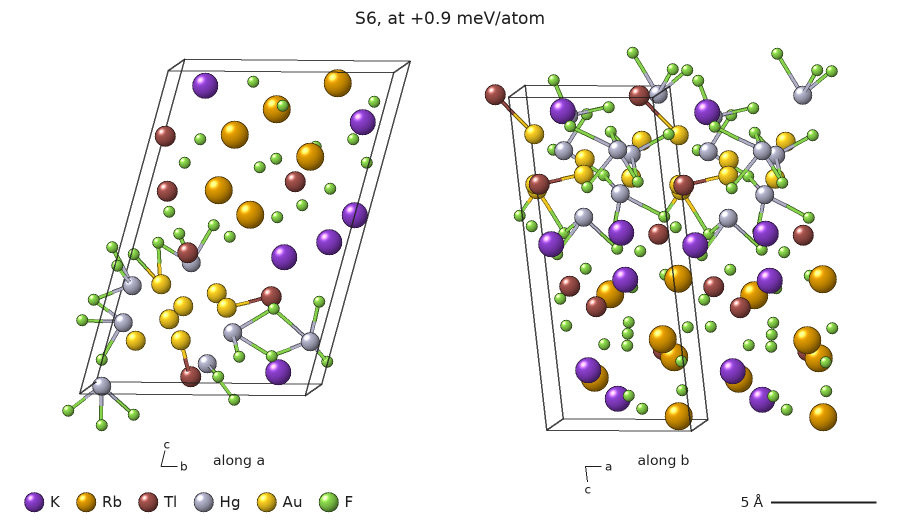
S6, at +0.9 meV/atom, seen along a (left) and along b (right), with its conventional cell outlined. The bonds of Rb, K and Tl are left out.

S7, with 64 atoms in the cell that was calculated:
P1; a 6.947, b 11.253, c 16.620, α 72.0, β 80.4, γ 82.6
K 0.412 0.149 0.945
K 0.670 0.752 0.404
K 0.156 0.887 0.452
K 0.359 0.817 0.037
K 0.331 0.878 0.818
K 0.614 0.980 0.554
Rb 0.317 0.490 0.858
Rb 0.560 0.318 0.606
Rb 0.878 0.745 0.726
Rb 0.899 0.766 0.959
Rb 0.004 0.544 0.555
Rb 0.882 0.375 0.797
Tl 0.434 0.666 0.636
Tl 0.736 0.063 0.791
Tl 0.172 0.734 0.268
Tl 0.825 0.413 0.013
Tl 0.896 0.225 0.408
Tl 0.160 0.115 0.609
Hg 0.702 0.949 0.155
Hg 0.930 0.089 0.021
Hg 0.332 0.335 0.393
Hg 0.234 0.089 0.202
Hg 0.315 0.512 0.080
Hg 0.779 0.607 0.186
Hg 0.579 0.097 0.317
Au 0.701 0.473 0.357
Au 0.405 0.531 0.248
Au 0.722 0.345 0.246
Au 0.395 0.292 0.204
Au 0.070 0.414 0.276
Au 0.069 0.326 0.130
Au 0.768 0.181 0.151
F 0.560 0.209 0.463
F 0.284 0.652 0.956
F 0.976 0.924 0.791
F 0.481 0.191 0.780
F 0.056 0.931 0.255
F 0.912 0.551 0.892
F 0.865 0.151 0.546
F 0.666 0.793 0.104
F 0.047 0.714 0.401
F 0.631 0.580 0.047
F 0.466 0.917 0.268
F 0.361 0.663 0.520
F 0.857 0.041 0.400
F 0.212 0.339 0.524
F 0.894 0.211 0.702
F 0.786 0.137 0.891
F 0.062 0.671 0.110
F 0.198 0.138 0.433
F 0.129 0.982 0.951
F 0.602 0.368 0.954
F 0.714 0.746 0.577
F 0.246 0.839 0.616
F 0.070 0.274 0.943
F 0.176 0.560 0.700
F 0.840 0.758 0.249
F 0.583 0.928 0.898
F 0.360 0.003 0.096
F 0.478 0.701 0.752
F 0.617 0.497 0.681
F 0.710 0.508 0.471
F 0.630 0.978 0.709
F 0.500 0.951 0.426
K has 6 or 7 F at 2.50–2.99 Å (uncounted ones from 3.04); Rb has 6 to 8 F at 2.67–3.11 Å; Tl has 3 to 6 F at 2.10–2.84 Å; Hg has 2 to 4 F at 2.08–2.65 Å (uncounted ones from 2.65); Au has 0 or 1 F at 2.06 Å; Tl–Au contacts of 2.66 Å.
Volume 18.97 Å³/atom. Energy +1.0 meV/atom.
By those neighbours, the K polyhedra share corners, edges and faces with one another and form chains; the Rb polyhedra share corners, edges and faces with one another and form chains; the Tl polyhedra share corners and edges with one another and form isolated groups; the Hg polyhedra share corners and edges with one another and form isolated groups; no two Au share an anion. All the bonds between cations and anions together form isolated groups and a three-dimensional network.

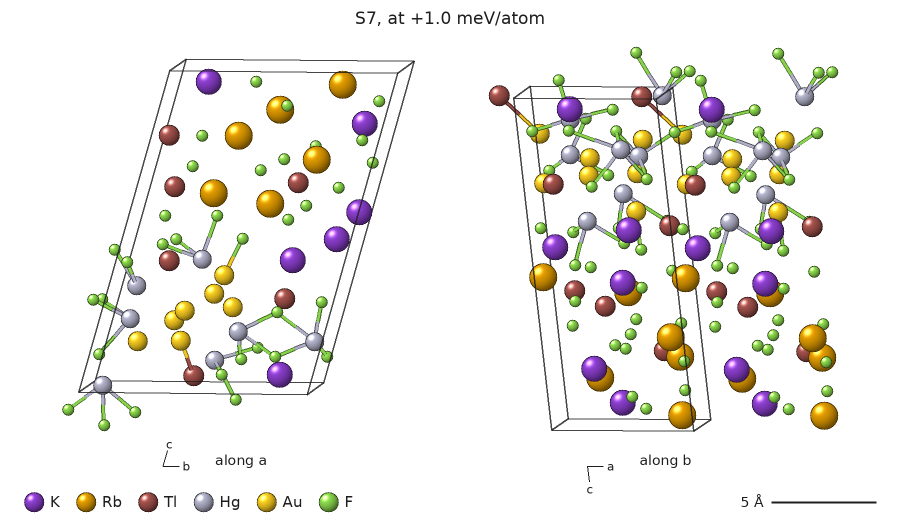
S7, at +1.0 meV/atom, seen along a (left) and along b (right), with its conventional cell outlined. The bonds of Rb, K and Tl are left out.

S8, with 64 atoms in the cell that was calculated:
P1; a 7.069, b 11.109, c 16.552, α 72.8, β 81.3, γ 83.2
K 0.926 0.763 0.958
K 0.416 0.156 0.931
K 0.666 0.722 0.411
K 0.183 0.884 0.450
K 0.349 0.922 0.801
K 0.690 0.988 0.541
Rb 0.334 0.500 0.856
Rb 0.541 0.327 0.609
Rb 0.874 0.736 0.730
Rb 0.012 0.545 0.552
Rb 0.359 0.818 0.043
Rb 0.888 0.380 0.797
Tl 0.424 0.669 0.639
Tl 0.769 0.054 0.791
Tl 0.144 0.694 0.271
Tl 0.865 0.415 0.013
Tl 0.169 0.117 0.595
Tl 0.752 0.615 0.178
Hg 0.855 0.311 0.419
Hg 0.729 0.956 0.155
Hg 0.936 0.099 0.018
Hg 0.342 0.317 0.386
Hg 0.258 0.068 0.195
Hg 0.372 0.488 0.074
Hg 0.607 0.086 0.319
Au 0.051 0.181 0.303
Au 0.420 0.519 0.246
Au 0.731 0.347 0.260
Au 0.411 0.278 0.213
Au 0.069 0.439 0.277
Au 0.089 0.330 0.136
Au 0.793 0.188 0.154
F 0.757 0.473 0.470
F 0.295 0.641 0.965
F 0.996 0.907 0.802
F 0.499 0.165 0.773
F 0.133 0.890 0.193
F 0.939 0.556 0.894
F 0.566 0.212 0.464
F 0.704 0.807 0.093
F 0.046 0.726 0.393
F 0.668 0.587 0.044
F 0.492 0.907 0.263
F 0.374 0.640 0.523
F 0.886 0.016 0.385
F 0.867 0.185 0.547
F 0.929 0.203 0.711
F 0.786 0.143 0.892
F 0.037 0.648 0.117
F 0.199 0.128 0.436
F 0.138 0.995 0.945
F 0.623 0.386 0.956
F 0.700 0.739 0.579
F 0.208 0.824 0.612
F 0.083 0.282 0.938
F 0.179 0.552 0.701
F 0.830 0.744 0.254
F 0.614 0.920 0.895
F 0.428 0.033 0.082
F 0.460 0.721 0.749
F 0.601 0.499 0.694
F 0.215 0.344 0.512
F 0.682 0.972 0.701
F 0.523 0.939 0.428
K has 5 to 8 F at 2.48–3.08 Å (uncounted ones from 2.99); Rb has 6 to 8 F at 2.66–3.17 Å; Tl has 3 to 6 F at 2.11–2.69 Å; Hg has 2 to 4 F at 2.11–2.55 Å; Au has 0 or 2 F at 2.26–3.54 Å (uncounted ones from 3.35); Tl–Au contacts of 2.64–2.67 Å.
Volume 19.12 Å³/atom. Energy +1.1 meV/atom.
By those neighbours, the K polyhedra share corners and edges with one another and form chains; the Rb polyhedra share corners, edges and faces with one another and form chains; the Tl polyhedra share corners with one another and form isolated groups; the Hg polyhedra share corners and edges with one another and form isolated groups; no two Au share an anion. All the bonds between cations and anions together form isolated groups and a three-dimensional network.

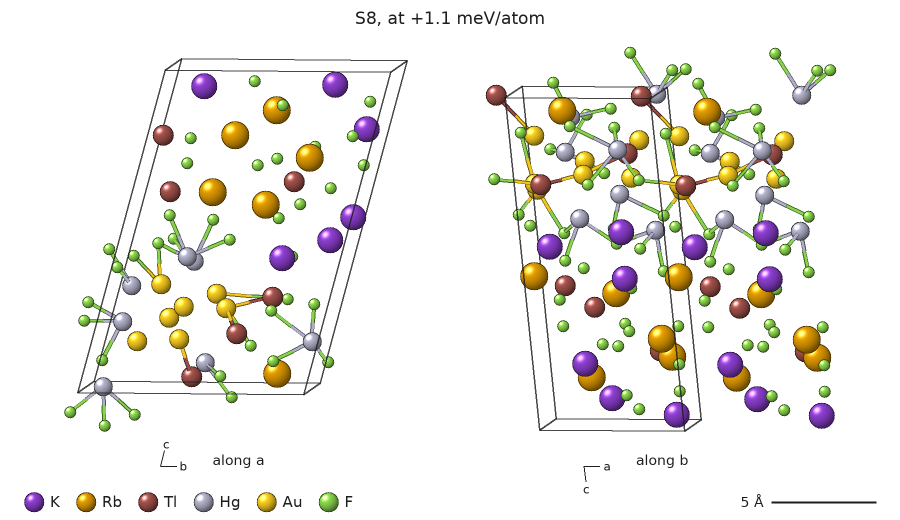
S8, at +1.1 meV/atom, seen along a (left) and along b (right), with its conventional cell outlined. The bonds of Rb, K and Tl are left out.

S9, with 64 atoms in the cell that was calculated:
P1; a 6.886, b 11.169, c 16.830, α 71.1, β 79.7, γ 85.3
K 0.309 0.491 0.872
K 0.420 0.153 0.927
K 0.604 0.712 0.405
K 0.351 0.820 0.041
K 0.378 0.863 0.809
K 0.606 0.995 0.547
Rb 0.425 0.333 0.629
Rb 0.908 0.732 0.731
Rb 0.911 0.762 0.961
Rb 0.974 0.525 0.551
Rb 0.097 0.082 0.589
Rb 0.873 0.375 0.797
Tl 0.452 0.661 0.646
Tl 0.796 0.058 0.787
Tl 0.113 0.672 0.267
Tl 0.829 0.396 0.012
Tl 0.778 0.315 0.438
Tl 0.074 0.876 0.444
Hg 0.718 0.926 0.161
Hg 0.928 0.086 0.019
Hg 0.298 0.275 0.383
Hg 0.233 0.057 0.186
Hg 0.330 0.495 0.076
Hg 0.754 0.578 0.181
Hg 0.575 0.067 0.315
Au 0.001 0.148 0.297
Au 0.388 0.498 0.248
Au 0.683 0.322 0.274
Au 0.378 0.266 0.210
Au 0.021 0.414 0.285
Au 0.052 0.324 0.136
Au 0.768 0.166 0.152
F 0.461 0.235 0.491
F 0.296 0.651 0.959
F 0.020 0.913 0.793
F 0.559 0.192 0.769
F 0.421 0.024 0.079
F 0.930 0.545 0.896
F 0.754 0.210 0.570
F 0.658 0.777 0.108
F 0.016 0.699 0.392
F 0.645 0.566 0.043
F 0.455 0.902 0.278
F 0.335 0.653 0.540
F 0.926 0.108 0.441
F 0.078 0.338 0.479
F 0.015 0.194 0.715
F 0.804 0.131 0.893
F 0.048 0.656 0.117
F 0.344 0.054 0.434
F 0.137 0.983 0.952
F 0.599 0.367 0.949
F 0.730 0.751 0.582
F 0.298 0.839 0.639
F 0.081 0.278 0.938
F 0.200 0.541 0.717
F 0.127 0.870 0.188
F 0.610 0.925 0.890
F 0.797 0.730 0.257
F 0.516 0.670 0.764
F 0.637 0.493 0.673
F 0.669 0.477 0.479
F 0.706 0.968 0.703
F 0.726 0.923 0.404
K has 5 to 8 F at 2.50–2.95 Å; Rb has 5 to 8 F at 2.66–3.12 Å (uncounted ones from 3.20); Tl has 3 to 6 F at 2.12–2.78 Å (uncounted ones from 2.71); Hg has 2 to 4 F at 2.14–2.63 Å (uncounted ones from 2.68); Au has 0 or 1 F at 2.28 Å; Tl–Au contacts of 2.65 Å.
Volume 18.82 Å³/atom. Energy +1.2 meV/atom.
By those neighbours, the K polyhedra share corners, edges and faces with one another and form chains; the Rb polyhedra share corners and edges with one another and form sheets; the Tl polyhedra share corners with one another and form isolated groups; the Hg polyhedra share corners and edges with one another and form isolated groups; no two Au share an anion. All the bonds between cations and anions together form isolated groups and a three-dimensional network.

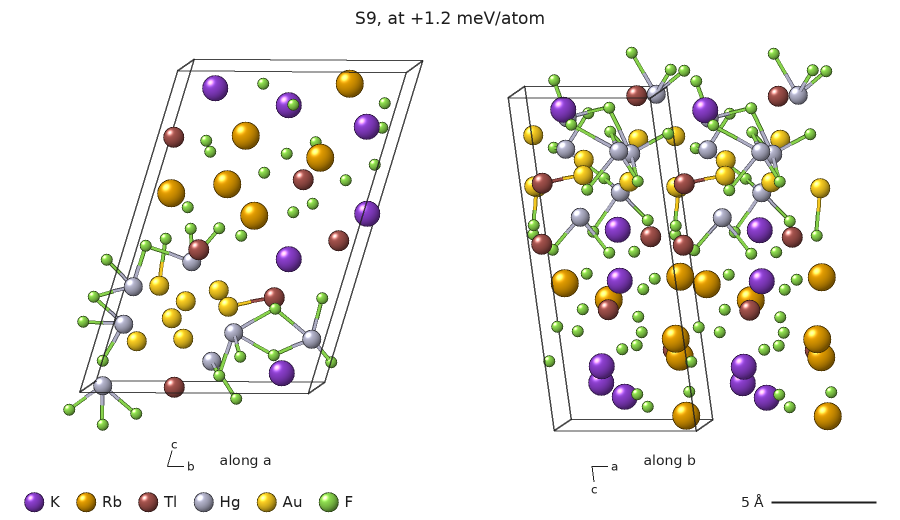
S9, at +1.2 meV/atom, seen along a (left) and along b (right), with its conventional cell outlined. The bonds of Rb, K and Tl are left out.

S36, with 64 atoms in the cell that was calculated:
P1; a 7.061, b 11.120, c 16.563, α 73.2, β 81.4, γ 83.2
K 0.878 0.748 0.725
K 0.414 0.153 0.929
K 0.668 0.720 0.412
K 0.182 0.884 0.454
K 0.348 0.923 0.796
K 0.687 0.989 0.540
Rb 0.333 0.498 0.856
Rb 0.546 0.327 0.607
Rb 0.927 0.765 0.956
Rb 0.016 0.546 0.552
Rb 0.356 0.817 0.042
Rb 0.881 0.385 0.796
Tl 0.425 0.672 0.642
Tl 0.765 0.058 0.787
Tl 0.146 0.693 0.272
Tl 0.867 0.413 0.012
Tl 0.170 0.121 0.596
Tl 0.753 0.611 0.182
Hg 0.857 0.310 0.419
Hg 0.730 0.956 0.153
Hg 0.934 0.099 0.016
Hg 0.341 0.315 0.386
Hg 0.258 0.066 0.194
Hg 0.376 0.482 0.075
Hg 0.609 0.084 0.319
Au 0.051 0.178 0.303
Au 0.420 0.517 0.247
Au 0.731 0.344 0.261
Au 0.411 0.275 0.214
Au 0.069 0.437 0.278
Au 0.089 0.327 0.136
Au 0.793 0.186 0.153
F 0.761 0.473 0.469
F 0.300 0.635 0.967
F 0.994 0.914 0.792
F 0.492 0.165 0.770
F 0.134 0.888 0.192
F 0.935 0.552 0.893
F 0.567 0.213 0.464
F 0.695 0.803 0.098
F 0.049 0.726 0.394
F 0.668 0.581 0.048
F 0.495 0.908 0.261
F 0.375 0.645 0.526
F 0.887 0.015 0.386
F 0.868 0.184 0.547
F 0.916 0.211 0.708
F 0.785 0.145 0.889
F 0.038 0.647 0.121
F 0.201 0.127 0.438
F 0.136 0.994 0.944
F 0.620 0.384 0.958
F 0.707 0.739 0.584
F 0.219 0.832 0.617
F 0.081 0.280 0.936
F 0.166 0.568 0.702
F 0.831 0.742 0.256
F 0.607 0.927 0.891
F 0.425 0.033 0.080
F 0.478 0.718 0.753
F 0.587 0.497 0.696
F 0.216 0.346 0.511
F 0.680 0.970 0.699
F 0.524 0.937 0.427
K has 6 or 7 F at 2.48–3.07 Å; Rb has 6 to 8 F at 2.66–3.26 Å (uncounted ones from 3.20); Tl has 3 to 6 F at 2.12–2.71 Å; Hg has 2 to 4 F at 2.11–2.59 Å (uncounted ones from 2.65); Au has 0 or 2 F at 2.26–3.55 Å (uncounted ones from 3.35); Tl–Au contacts of 2.64–2.66 Å.
Volume 19.17 Å³/atom. Energy +2.2 meV/atom.
By those neighbours, the K polyhedra share corners, edges and faces with one another and form chains; the Rb polyhedra share corners, edges and faces with one another and form chains; the Tl polyhedra share corners with one another and form isolated groups; the Hg polyhedra share corners and edges with one another and form isolated groups; no two Au share an anion. All the bonds between cations and anions together form isolated groups and a three-dimensional network.

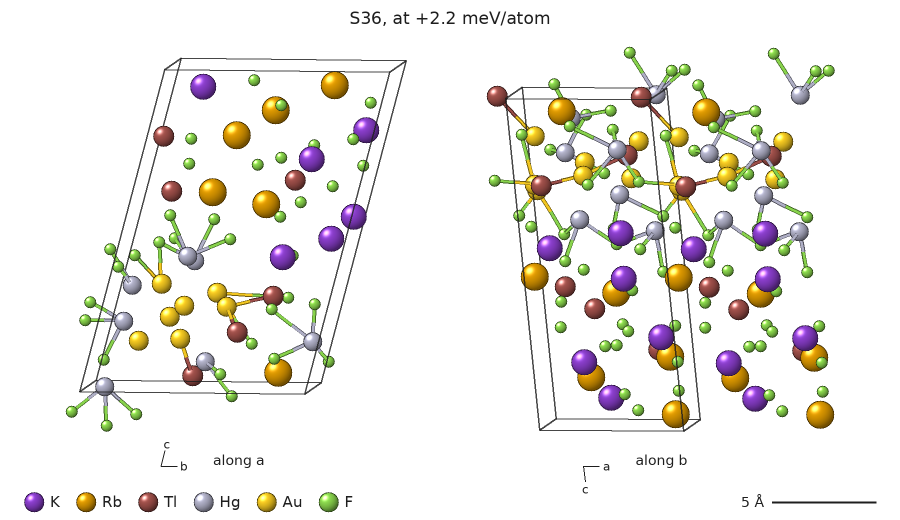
S36, at +2.2 meV/atom, seen along a (left) and along b (right), with its conventional cell outlined. The bonds of Rb, K and Tl are left out.

S48, with 64 atoms in the cell that was calculated:
P1; a 6.999, b 11.090, c 16.694, α 73.7, β 82.1, γ 83.3
K 0.412 0.162 0.943
K 0.648 0.726 0.417
K 0.055 0.906 0.473
K 0.343 0.817 0.052
K 0.304 0.896 0.826
K 0.575 0.985 0.559
Rb 0.318 0.501 0.858
Rb 0.532 0.336 0.626
Rb 0.835 0.719 0.743
Rb 0.897 0.755 0.969
Rb 0.029 0.537 0.550
Rb 0.926 0.357 0.789
Tl 0.433 0.665 0.643
Tl 0.712 0.040 0.801
Tl 0.124 0.686 0.278
Tl 0.835 0.400 0.014
Tl 0.854 0.284 0.430
Tl 0.143 0.135 0.627
Hg 0.725 0.941 0.160
Hg 0.921 0.085 0.020
Hg 0.361 0.302 0.382
Hg 0.234 0.067 0.193
Hg 0.343 0.496 0.074
Hg 0.767 0.591 0.187
Hg 0.593 0.090 0.312
Au 0.047 0.182 0.303
Au 0.416 0.515 0.252
Au 0.722 0.339 0.266
Au 0.409 0.284 0.203
Au 0.059 0.439 0.282
Au 0.073 0.333 0.134
Au 0.798 0.175 0.154
F 0.545 0.231 0.486
F 0.285 0.652 0.965
F 0.955 0.904 0.803
F 0.442 0.151 0.791
F 0.415 0.024 0.088
F 0.914 0.538 0.899
F 0.894 0.110 0.527
F 0.660 0.784 0.115
F 0.049 0.731 0.397
F 0.643 0.571 0.049
F 0.485 0.925 0.273
F 0.412 0.596 0.538
F 0.718 0.958 0.413
F 0.125 0.314 0.484
F 0.834 0.188 0.704
F 0.780 0.132 0.892
F 0.048 0.662 0.125
F 0.155 0.328 0.654
F 0.122 0.973 0.956
F 0.588 0.367 0.962
F 0.710 0.741 0.582
F 0.289 0.840 0.583
F 0.064 0.267 0.945
F 0.166 0.579 0.701
F 0.142 0.876 0.198
F 0.577 0.913 0.911
F 0.815 0.748 0.265
F 0.432 0.721 0.755
F 0.613 0.505 0.709
F 0.759 0.445 0.475
F 0.617 0.954 0.714
F 0.281 0.087 0.398
K has 5 to 7 F at 2.47–3.03 Å (uncounted ones from 3.02); Rb has 7 or 8 F at 2.62–3.21 Å; Tl has 3 to 6 F at 2.12–2.68 Å (uncounted ones from 2.77); Hg has 2 to 4 F at 2.11–2.65 Å; Au has 0 to 4 F at 2.39–3.60 Å (uncounted ones from 3.45); Tl–Au contacts of 2.66 Å.
Volume 19.18 Å³/atom. Energy +2.6 meV/atom.
By those neighbours, the K polyhedra share corners and edges with one another and form chains; the Rb polyhedra share corners, edges and faces with one another and form chains; the Tl polyhedra share corners and edges with one another and form isolated groups; the Hg polyhedra share corners and edges with one another and form isolated groups; no two Au share an anion. All the bonds between cations and anions together form isolated groups and a three-dimensional network.

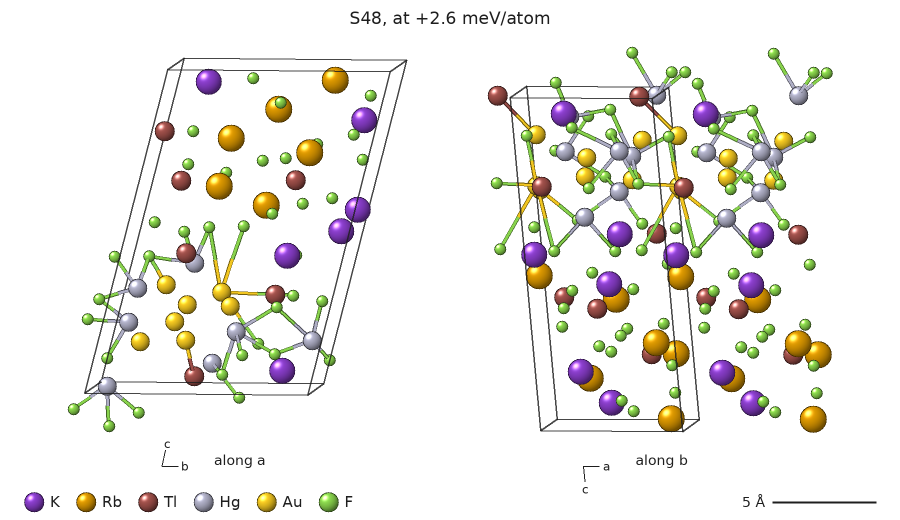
S48, at +2.6 meV/atom, seen along a (left) and along b (right), with its conventional cell outlined. The bonds of Rb, K and Tl are left out.

S57, with 64 atoms in the cell that was calculated:
P1; a 6.978, b 11.192, c 16.632, α 74.8, β 79.2, γ 83.9
K 0.427 0.156 0.935
K 0.630 0.983 0.545
K 0.695 0.701 0.425
K 0.237 0.879 0.440
K 0.355 0.819 0.039
K 0.340 0.947 0.792
Rb 0.344 0.506 0.861
Rb 0.480 0.348 0.643
Rb 0.863 0.705 0.743
Rb 0.909 0.743 0.972
Rb 0.074 0.535 0.542
Rb 0.056 0.078 0.583
Tl 0.447 0.681 0.646
Tl 0.798 0.028 0.800
Tl 0.119 0.695 0.263
Tl 0.845 0.393 0.020
Tl 0.761 0.346 0.437
Tl 0.905 0.339 0.813
Hg 0.706 0.937 0.163
Hg 0.936 0.078 0.027
Hg 0.297 0.308 0.388
Hg 0.225 0.068 0.189
Hg 0.330 0.485 0.086
Hg 0.740 0.590 0.191
Hg 0.584 0.088 0.320
Au 0.002 0.167 0.307
Au 0.383 0.510 0.253
Au 0.685 0.338 0.275
Au 0.379 0.273 0.218
Au 0.018 0.434 0.290
Au 0.055 0.320 0.146
Au 0.772 0.171 0.158
F 0.432 0.393 0.471
F 0.289 0.634 0.978
F 0.001 0.871 0.810
F 0.555 0.162 0.777
F 0.420 0.026 0.081
F 0.937 0.528 0.903
F 0.691 0.202 0.547
F 0.645 0.781 0.116
F 0.067 0.725 0.391
F 0.642 0.558 0.051
F 0.437 0.930 0.270
F 0.380 0.667 0.530
F 0.960 0.054 0.434
F 0.049 0.313 0.493
F 0.039 0.138 0.735
F 0.803 0.123 0.899
F 0.029 0.658 0.127
F 0.372 0.111 0.450
F 0.145 0.983 0.950
F 0.628 0.356 0.952
F 0.732 0.743 0.584
F 0.298 0.863 0.610
F 0.080 0.265 0.939
F 0.206 0.559 0.699
F 0.124 0.883 0.184
F 0.600 0.914 0.897
F 0.802 0.751 0.264
F 0.451 0.732 0.761
F 0.615 0.519 0.708
F 0.741 0.480 0.510
F 0.727 0.964 0.698
F 0.615 0.922 0.411
K has 6 or 7 F at 2.44–2.97 Å (uncounted ones from 3.02); Rb has 6 to 8 F at 2.65–3.20 Å (uncounted ones from 3.26); Tl has 4 to 6 F at 2.12–2.94 Å; Hg has 2 to 4 F at 2.08–2.59 Å (uncounted ones from 2.51); Au has 0 or 1 F at 2.13 Å; Tl–Au contacts of 2.64 Å.
Volume 19.20 Å³/atom. Energy +2.9 meV/atom.
By those neighbours, the K polyhedra share corners, edges and faces with one another and form chains; the Rb polyhedra share corners and edges with one another and form sheets; the Tl polyhedra share edges and faces with one another and form isolated groups; the Hg polyhedra share corners and edges with one another and form isolated groups; no two Au share an anion. All the bonds between cations and anions together form isolated groups and a three-dimensional network.

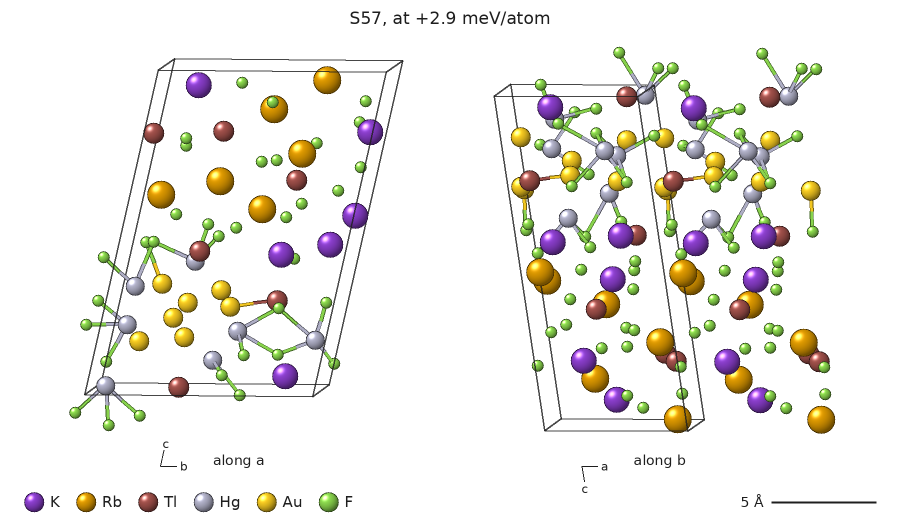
S57, at +2.9 meV/atom, seen along a (left) and along b (right), with its conventional cell outlined. The bonds of Rb, K and Tl are left out.

S73, with 64 atoms in the cell that was calculated:
P1; a 6.946, b 11.229, c 16.904, α 71.4, β 80.4, γ 84.2
K 0.424 0.167 0.942
K 0.012 0.847 0.480
K 0.547 0.705 0.403
K 0.346 0.823 0.051
K 0.329 0.925 0.820
K 0.560 0.983 0.560
Rb 0.328 0.510 0.873
Rb 0.545 0.351 0.636
Rb 0.858 0.734 0.746
Rb 0.905 0.763 0.970
Rb 0.089 0.501 0.539
Rb 0.904 0.377 0.807
Tl 0.428 0.670 0.656
Tl 0.753 0.060 0.798
Tl 0.118 0.677 0.274
Tl 0.839 0.402 0.023
Tl 0.759 0.342 0.428
Tl 0.016 0.085 0.588
Hg 0.721 0.936 0.163
Hg 0.931 0.090 0.027
Hg 0.299 0.292 0.386
Hg 0.233 0.057 0.196
Hg 0.331 0.494 0.086
Hg 0.748 0.587 0.188
Hg 0.591 0.069 0.325
Au 0.020 0.157 0.307
Au 0.394 0.502 0.251
Au 0.695 0.326 0.273
Au 0.388 0.263 0.218
Au 0.028 0.427 0.284
Au 0.064 0.320 0.145
Au 0.777 0.170 0.162
F 0.434 0.383 0.467
F 0.290 0.655 0.975
F 0.983 0.919 0.801
F 0.477 0.165 0.788
F 0.134 0.872 0.195
F 0.924 0.547 0.905
F 0.691 0.197 0.546
F 0.657 0.786 0.116
F 0.152 0.706 0.394
F 0.644 0.568 0.051
F 0.470 0.915 0.274
F 0.410 0.597 0.557
F 0.931 0.082 0.442
F 0.049 0.298 0.491
F 0.894 0.217 0.706
F 0.798 0.139 0.894
F 0.036 0.661 0.126
F 0.361 0.090 0.444
F 0.136 0.990 0.957
F 0.614 0.365 0.961
F 0.708 0.754 0.601
F 0.244 0.829 0.599
F 0.079 0.276 0.950
F 0.172 0.559 0.718
F 0.809 0.739 0.272
F 0.599 0.924 0.905
F 0.418 0.026 0.088
F 0.428 0.739 0.759
F 0.602 0.511 0.725
F 0.769 0.499 0.473
F 0.667 0.981 0.708
F 0.678 0.906 0.418
K has 5 to 7 F at 2.46–2.88 Å; Rb has 5 to 8 F at 2.66–3.10 Å; Tl has 3 to 6 F at 2.10–2.82 Å (uncounted ones from 2.72); Hg has 2 to 4 F at 2.11–2.64 Å; Au has 0 or 1 F at 2.16 Å; Tl–Au contacts of 2.67 Å.
Volume 19.22 Å³/atom. Energy +3.3 meV/atom.
By those neighbours, the K polyhedra share corners and edges with one another and form chains; the Rb polyhedra share corners, edges and faces with one another and form chains; the Tl polyhedra share corners and edges with one another and form isolated groups; the Hg polyhedra share corners and edges with one another and form isolated groups; no two Au share an anion. All the bonds between cations and anions together form isolated groups and a three-dimensional network.

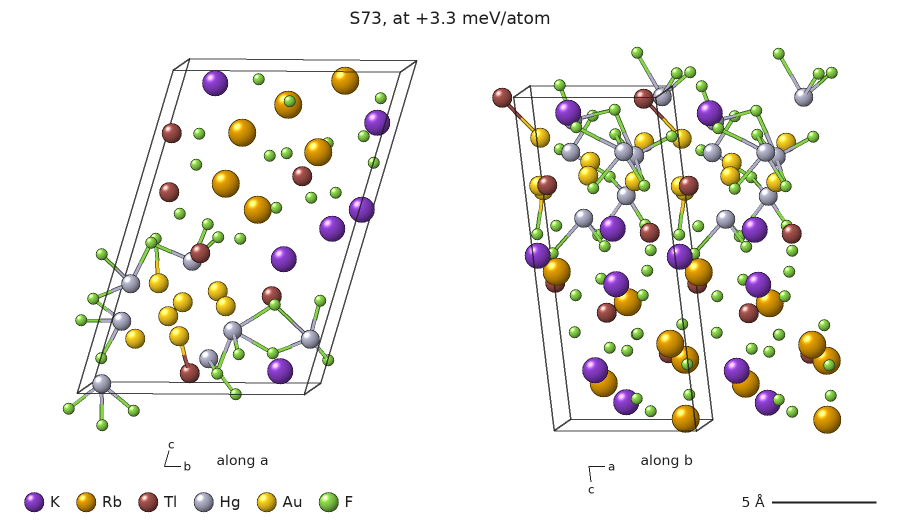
S73, at +3.3 meV/atom, seen along a (left) and along b (right), with its conventional cell outlined. The bonds of Rb, K and Tl are left out.

S95, with 64 atoms in the cell that was calculated:
P1; a 7.021, b 11.213, c 16.675, α 73.2, β 79.9, γ 84.3
K 0.557 0.321 0.641
K 0.408 0.179 0.934
K 0.224 0.875 0.441
K 0.345 0.825 0.040
K 0.330 0.917 0.809
K 0.606 0.974 0.548
Rb 0.853 0.725 0.741
Rb 0.903 0.759 0.965
Rb 0.101 0.507 0.537
Rb 0.041 0.068 0.588
Rb 0.679 0.687 0.420
Rb 0.887 0.374 0.801
Tl 0.320 0.509 0.871
Tl 0.420 0.667 0.652
Tl 0.748 0.047 0.795
Tl 0.122 0.689 0.260
Tl 0.841 0.403 0.019
Tl 0.769 0.338 0.431
Hg 0.705 0.939 0.158
Hg 0.918 0.085 0.021
Hg 0.309 0.300 0.384
Hg 0.228 0.067 0.187
Hg 0.331 0.489 0.078
Hg 0.741 0.589 0.185
Hg 0.584 0.084 0.319
Au 0.004 0.162 0.303
Au 0.387 0.507 0.247
Au 0.689 0.336 0.270
Au 0.380 0.270 0.215
Au 0.023 0.431 0.285
Au 0.058 0.323 0.142
Au 0.775 0.172 0.157
F 0.444 0.388 0.466
F 0.285 0.648 0.965
F 0.987 0.915 0.791
F 0.472 0.149 0.783
F 0.414 0.032 0.077
F 0.928 0.545 0.899
F 0.692 0.190 0.541
F 0.644 0.784 0.111
F 0.074 0.715 0.388
F 0.634 0.568 0.045
F 0.448 0.927 0.267
F 0.364 0.660 0.533
F 0.950 0.050 0.432
F 0.060 0.298 0.486
F 0.887 0.203 0.706
F 0.777 0.133 0.893
F 0.030 0.657 0.120
F 0.358 0.100 0.450
F 0.120 0.981 0.950
F 0.614 0.367 0.958
F 0.700 0.737 0.596
F 0.268 0.847 0.618
F 0.055 0.267 0.944
F 0.163 0.559 0.703
F 0.132 0.881 0.184
F 0.599 0.907 0.897
F 0.811 0.748 0.255
F 0.435 0.710 0.769
F 0.579 0.497 0.711
F 0.760 0.460 0.511
F 0.676 0.967 0.702
F 0.606 0.917 0.413
K has 5 to 7 F at 2.47–3.03 Å (uncounted ones from 3.07); Rb has 5 to 8 F at 2.56–3.10 Å (uncounted ones from 3.17); Tl has 3 to 6 F at 2.11–2.98 Å (uncounted ones from 2.65); Hg has 1 to 4 F at 2.07–2.65 Å (uncounted ones from 2.50); Au has 0 or 1 F at 2.14 Å; Tl–Au contacts of 2.65–2.67 Å.
Volume 19.30 Å³/atom. Energy +3.9 meV/atom.
By those neighbours, the K polyhedra share corners, edges and faces with one another and form chains; the Rb polyhedra share corners and edges with one another and form sheets; the Tl polyhedra share corners and edges with one another and form isolated groups and chains; the Hg polyhedra share corners and edges with one another and form isolated groups; no two Au share an anion. All the bonds between cations and anions together form isolated groups and a three-dimensional network.

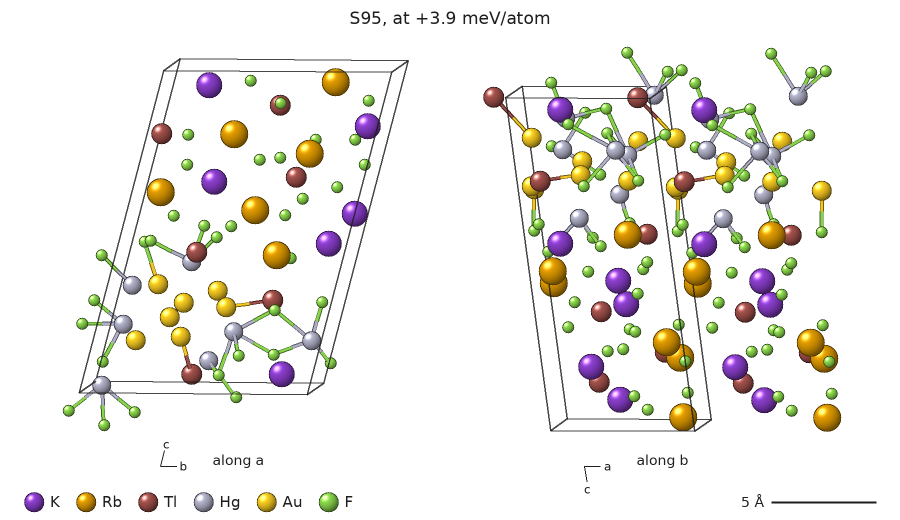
S95, at +3.9 meV/atom, seen along a (left) and along b (right), with its conventional cell outlined. The bonds of Rb, K and Tl are left out.

S208, with 64 atoms in the cell that was calculated:
P1; a 6.720, b 11.158, c 17.188, α 106.1, β 99.7, γ 93.2
K 0.632 0.899 0.587
K 0.101 0.751 0.533
K 0.364 0.148 0.995
K 0.845 0.802 0.188
K 0.411 0.297 0.255
K 0.613 0.518 0.489
Rb 0.303 0.608 0.136
Rb 0.453 0.092 0.394
Rb 0.889 0.516 0.270
Rb 0.891 0.275 0.037
Rb 0.938 0.925 0.393
Rb 0.376 0.947 0.130
Tl 0.418 0.707 0.356
Tl 0.874 0.148 0.219
Tl 0.257 0.056 0.771
Tl 0.795 0.590 0.993
Tl 0.098 0.174 0.595
Tl 0.103 0.382 0.465
Hg 0.750 0.935 0.838
Hg 0.861 0.902 0.990
Hg 0.617 0.263 0.631
Hg 0.283 0.789 0.865
Hg 0.284 0.404 0.910
Hg 0.753 0.237 0.807
Hg 0.497 0.628 0.692
Au 0.985 0.633 0.736
Au 0.370 0.282 0.751
Au 0.685 0.462 0.771
Au 0.335 0.544 0.804
Au 0.007 0.358 0.721
Au 0.029 0.581 0.884
Au 0.703 0.709 0.858
F 0.761 0.180 0.527
F 0.036 0.218 0.883
F 0.041 0.298 0.196
F 0.718 0.034 0.277
F 0.141 0.967 0.858
F 0.888 0.546 0.109
F 0.127 0.159 0.470
F 0.598 0.118 0.878
F 0.367 0.329 0.400
F 0.633 0.388 0.949
F 0.396 0.870 0.745
F 0.358 0.869 0.445
F 0.884 0.663 0.620
F 0.408 0.087 0.585
F 0.152 0.075 0.253
F 0.785 0.973 0.119
F 0.802 0.022 0.743
F 0.451 0.413 0.586
F 0.079 0.066 0.053
F 0.569 0.682 0.054
F 0.713 0.715 0.436
F 0.231 0.599 0.407
F 0.272 0.380 0.029
F 0.137 0.733 0.280
F 0.034 0.778 0.066
F 0.614 0.196 0.143
F 0.454 0.922 0.976
F 0.473 0.534 0.274
F 0.579 0.788 0.283
F 0.986 0.976 0.564
F 0.814 0.301 0.319
F 0.440 0.686 0.587
K has 6 or 7 F at 2.48–3.02 Å; Rb has 6 to 8 F at 2.67–3.09 Å; Tl has 2 to 6 F at 2.12–2.62 Å; Hg has 1 to 4 F at 2.08–2.58 Å (uncounted ones from 2.55); Au has 0 or 1 F at 2.12 Å; Tl–Au contacts of 2.64 Å.
Volume 18.96 Å³/atom. Energy +6.8 meV/atom.
By those neighbours, the K polyhedra share corners and edges with one another and form isolated groups and chains; the Rb polyhedra share corners and edges with one another and form sheets; the Tl polyhedra share corners with one another and form isolated groups; the Hg polyhedra share corners and edges with one another and form isolated groups; no two Au share an anion. All the bonds between cations and anions together form isolated groups and a three-dimensional network.

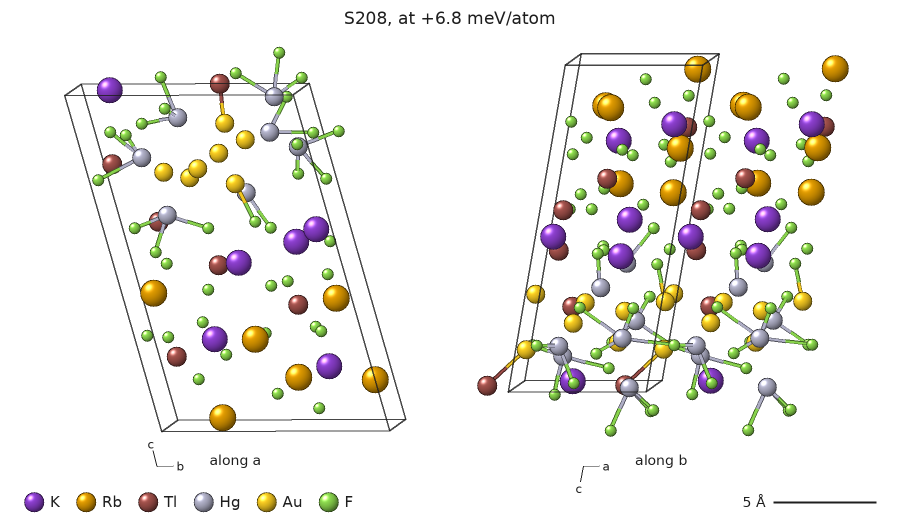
S208, at +6.8 meV/atom, seen along a (left) and along b (right), with its conventional cell outlined. The bonds of Rb, K and Tl are left out.

S216, with 64 atoms in the cell that was calculated:
P1; a 6.752, b 11.269, c 16.686, α 105.6, β 99.4, γ 92.7
K 0.854 0.291 0.052
K 0.635 0.917 0.602
K 0.108 0.758 0.556
K 0.366 0.159 0.007
K 0.881 0.793 0.180
K 0.436 0.296 0.255
Rb 0.366 0.583 0.138
Rb 0.462 0.108 0.414
Rb 0.924 0.523 0.283
Rb 0.962 0.926 0.392
Rb 0.396 0.916 0.153
Rb 0.606 0.505 0.480
Tl 0.447 0.718 0.363
Tl 0.886 0.142 0.223
Tl 0.229 0.057 0.766
Tl 0.722 0.555 0.991
Tl 0.087 0.193 0.600
Tl 0.083 0.386 0.467
Hg 0.760 0.941 0.843
Hg 0.900 0.905 0.992
Hg 0.626 0.295 0.653
Hg 0.276 0.787 0.817
Hg 0.202 0.405 0.909
Hg 0.763 0.240 0.832
Hg 0.526 0.608 0.697
Au 0.951 0.605 0.738
Au 0.384 0.290 0.776
Au 0.713 0.471 0.817
Au 0.329 0.546 0.815
Au 0.010 0.352 0.740
Au 0.047 0.655 0.905
Au 0.665 0.723 0.868
F 0.417 0.122 0.596
F 0.051 0.222 0.920
F 0.065 0.278 0.191
F 0.696 0.050 0.283
F 0.075 0.863 0.716
F 0.794 0.551 0.123
F 0.104 0.163 0.470
F 0.646 0.131 0.912
F 0.334 0.319 0.391
F 0.489 0.397 0.004
F 0.477 0.911 0.743
F 0.384 0.883 0.447
F 0.924 0.593 0.611
F 0.418 0.420 0.597
F 0.121 0.038 0.261
F 0.785 0.971 0.118
F 0.846 0.051 0.762
F 0.757 0.249 0.537
F 0.136 0.038 0.069
F 0.567 0.713 0.055
F 0.738 0.730 0.444
F 0.247 0.623 0.417
F 0.053 0.466 0.018
F 0.179 0.726 0.272
F 0.066 0.744 0.045
F 0.641 0.199 0.143
F 0.226 0.978 0.881
F 0.507 0.535 0.293
F 0.609 0.782 0.279
F 0.978 0.996 0.567
F 0.827 0.304 0.318
F 0.472 0.693 0.598
K has 5 to 7 F at 2.43–3.11 Å; Rb has 6 to 8 F at 2.66–3.17 Å (uncounted ones from 3.20); Tl has 3 to 6 F at 2.12–2.68 Å; Hg has 2 or 3 F at 2.11–2.58 Å; Au has 0 or 1 F at 2.08–2.27 Å.
Volume 18.77 Å³/atom. Energy +7.1 meV/atom.
By those neighbours, the K polyhedra share corners, edges and faces with one another and form chains; the Rb polyhedra share corners, edges and faces with one another and form sheets; the Tl polyhedra share corners with one another and form isolated groups; the Hg polyhedra share corners and edges with one another and form isolated groups; no two Au share an anion. All the bonds between cations and anions together form isolated groups and a three-dimensional network.

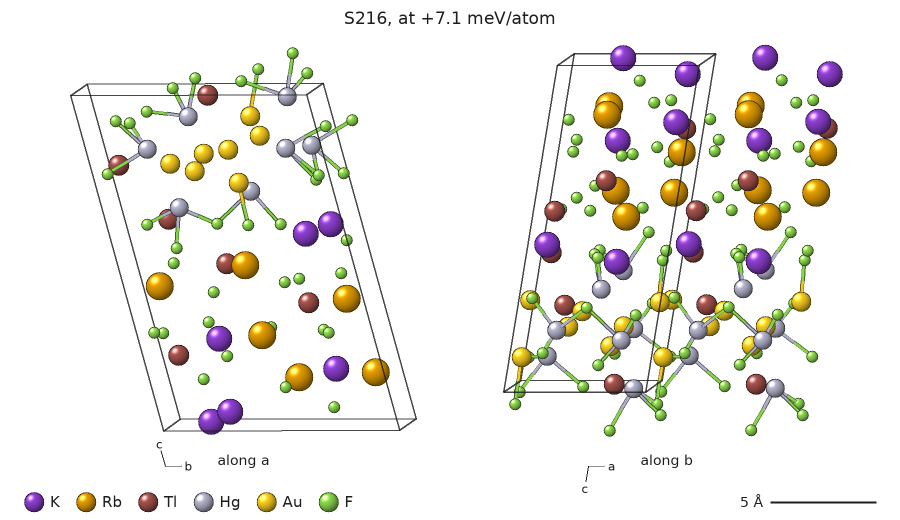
S216, at +7.1 meV/atom, seen along a (left) and along b (right), with its conventional cell outlined. The bonds of Rb, K and Tl are left out.

The lowest state's formation energy from the elements is -1.850 eV per atom. It lies at +111.8 meV/atom against the lowest mixture of the competing phases that were tried. At 0 K in this potential, K6Rb6Tl6Hg7Au7F32 is unstable against decomposition into HgF, TlF, K2TlF5, KRb2TlF6, HgAu8 and HgAu3. In this potential, at 100 and 200 K K6Rb6Tl6Hg7Au7F32 is unstable, and would split into HgAu3, HgAu8, HgF, K3TlF6, KRb2TlF6 and TlF; at 300 K it is unstable, and would split into HgAu7, HgF, K3TlF6, KRb2TlF6 and TlF; at 450 K it is unstable, and would split into Au, HgAu3, HgF, K3TlF6, KRb2TlF6 and TlF; at 600 and 750 K it is unstable, and would split into Au, HgF, K3TlF6, KRb2TlF6, KTl3F6 and Hg gas; at 900 K it is unstable, and would split into Au, K3TlF6, KRb2TlF6, RbHgF3, TlHgF3 and Hg gas.
